# Phonon polaritons: Al5Bi2Cl21, polymorph F1

The nominal charges in Al5Bi2Cl21 are Al +3, Bi +3 and Cl -1.

## Ordering F1-1 (P1)

It stands for 50% of the polymorph at 300 K. Its modes are its own, so what follows isn't averaged with other orderings.

The modes are from r²SCAN+rVV10, and the response to a field from r²SCAN, in our DFT code.

Light and a polar vibration of the same frequency mix into a phonon polariton. Its wave vector is k = 2πν√ε(ν), where ε(ν) is ε∞ plus each mode's S/(ν₀² − ν²). The strengths S follow from the Born charges and the modes, and are printed in the log of the infrared spectrum.

With ε∞ of 3.264, 3.157 and 3.339 along x, y and z, and without damping, these give the following. A dash marks a negative permittivity, at which no wave travels. Only the diagonal is used, which is approximate in a crystal of this low symmetry.

| cm⁻¹ | ε xx | ε yy | ε zz | k/2π along x, y, z's fields (cm⁻¹) |
| --- | --- | --- | --- | --- |
| 5.4 | 7.27 | 6.37 | 7.80 | 15 14 15 |
| 10.4 | 7.29 | 6.39 | 7.82 | 28 26 29 |
| 15.4 | 7.33 | 6.43 | 7.86 | 42 39 43 |
| 20.4 | 7.40 | 6.50 | 7.90 | 55 52 57 |
| 25.4 | 7.53 | 6.79 | 8.00 | 70 66 72 |
| 30.4 | 7.52 | 6.59 | 7.93 | 83 78 86 |
| 35.4 | 8.08 | 6.99 | 8.07 | 101 94 101 |
| 40.4 | 4.39 | 5.04 | 7.95 | 85 91 114 |
| 45.4 | 7.33 | 6.27 | 8.26 | 123 114 130 |
| 50.4 | 7.53 | 6.58 | 8.41 | 138 129 146 |
| 55.4 | 7.94 | 6.90 | 8.68 | 156 145 163 |
| 60.4 | 7.67 | 6.06 | 8.44 | 167 149 175 |
| 65.4 | 11.25 | 13.58 | 10.05 | 219 241 207 |
| 70.4 | 8.47 | 8.61 | 10.75 | 205 207 231 |
| 75.4 | 7.20 | 8.06 | 10.84 | 202 214 248 |
| 80.4 | 8.90 | 4.70 | 12.38 | 240 174 283 |
| 85.4 | 4.40 | 5.32 | 12.67 | 179 197 304 |
| 90.4 | 6.37 | 6.33 | 7.27 | 228 227 244 |
| 95.4 | 10.78 | 6.88 | 14.42 | 313 250 362 |
| 100.4 | 10.65 | 9.27 | 11.23 | 328 306 336 |
| 105.4 | 14.27 | 7.85 | 13.16 | 398 295 382 |
| 110.4 | 7.50 | 10.01 | 7.40 | 302 349 300 |
| 115.4 | 7.47 | 7.23 | 2.17 | 315 310 170 |
| 120.4 | 1.56 | 4.32 | 6.14 | 150 250 298 |
| 125.4 | 6.48 | 7.02 | 9.83 | 319 332 393 |
| 130.4 | 8.63 | 8.22 | 7.12 | 383 374 348 |
| 135.4 | 10.09 | 10.05 | 8.99 | 430 429 406 |
| 140.4 | 10.15 | 10.02 | 8.21 | 447 444 402 |
| 145.4 | 149.01 | 216.97 | 53.23 | 1775 2142 1061 |
| 150.4 | 24.79 | 13.35 | 10.73 | 749 550 493 |
| 155.4 | 8.62 | -3.97 | 8.49 | 456 – 453 |
| 160.4 | 19.44 | 6.71 | 11.28 | 707 415 539 |
| 165.4 | 11.81 | 12.40 | 8.77 | 568 583 490 |
| 170.4 | 11.63 | 1.79 | 8.81 | 581 228 506 |
| 175.4 | 117.91 | 172.53 | 46.75 | 1905 2304 1199 |
| 180.4 | -51.55 | -6.00 | -242.36 | – – – |
| 185.4 | 3.37 | 6.71 | -5.33 | 340 480 – |
| 190.4 | 8.76 | 2.19 | 2.84 | 564 282 321 |
| 195.4 | 3.52 | 0.62 | 6.07 | 367 154 481 |
| 200.4 | 1.37 | 3.41 | 4.30 | 234 370 416 |
| 205.4 | 10.59 | 9.30 | 11.53 | 668 627 698 |
| 210.4 | 30.92 | 4.80 | 11.72 | 1170 461 720 |
| 215.4 | 2.28 | 4.65 | -0.53 | 325 465 – |
| 220.4 | -3.37 | -38.04 | 3.84 | – – 432 |
| 225.4 | 7.31 | 7.97 | -1.65 | 609 636 – |
| 230.4 | -3683.20 | -3.84 | -2486.00 | – – – |
| 235.4 | 3.78 | 7.95 | 7.12 | 458 664 628 |
| 240.4 | 3.47 | 5.52 | 6.73 | 448 565 624 |
| 245.4 | 0.73 | -3.99 | -20.65 | 210 – – |
| 250.4 | 1.16 | 1.58 | -0.22 | 270 315 – |
| 255.4 | -0.35 | 3.45 | -3.13 | – 474 – |
| 260.4 | 1.42 | 2.28 | -2.94 | 310 393 – |
| 265.4 | 3.32 | 3.41 | 1.38 | 484 490 312 |
| 270.4 | 2.41 | -34.84 | 1.76 | 419 – 358 |
| 275.4 | 3.79 | 5.19 | 3.64 | 536 627 526 |
| 280.4 | 4.68 | 3.74 | 3.36 | 606 543 514 |
| 285.4 | 5.65 | 4.94 | 4.78 | 679 634 624 |
| 290.4 | 7.47 | 6.42 | 6.71 | 794 736 752 |
| 295.4 | 7.12 | 7.09 | 6.96 | 788 787 779 |
| 300.4 | 3.50 | 4.83 | 4.79 | 562 660 657 |
| 305.4 | 8.14 | 7.17 | 7.28 | 871 818 824 |
| 310.4 | 13.41 | 11.50 | 14.12 | 1137 1052 1166 |
| 315.4 | 13.53 | -0.23 | 10.58 | 1160 – 1026 |
| 320.4 | 18.91 | 19.99 | 2.86 | 1393 1433 542 |
| 325.4 | 0.24 | 1.61 | 5.19 | 160 412 741 |
| 330.4 | -960.16 | -361.88 | -92.58 | – – – |
| 335.4 | -3.42 | 0.15 | 19.78 | – 129 1492 |
| 340.4 | -3.62 | 11.36 | 9.34 | – 1147 1040 |
| 345.4 | -5.64 | -8.45 | -48.00 | – – – |
| 350.4 | -0.79 | -4.31 | -11.13 | – – – |
| 355.4 | 3.44 | -9.80 | -16.16 | 659 – – |
| 360.4 | -5.85 | -0.19 | -5.15 | – – – |
| 365.4 | -0.45 | 1.74 | -3.00 | – 482 – |
| 370.4 | -6.29 | -2.96 | -1.49 | – – – |
| 375.4 | -1.43 | 0.28 | -1.39 | – 199 – |
| 380.4 | 0.32 | 2.59 | -0.09 | 216 612 – |
| 385.4 | -1.98 | -16.19 | -1.91 | – – – |
| 390.4 | 1.87 | 6.58 | 0.91 | 534 1002 372 |
| 395.4 | 5.31 | 4.27 | 1.25 | 911 817 443 |
| 400.4 | -6.74 | -1.76 | -0.68 | – – – |
| 405.4 | 0.32 | 0.86 | 0.25 | 229 376 203 |
| 410.4 | 1.97 | 1.93 | 0.54 | 576 570 302 |
| 415.4 | 1.62 | 2.84 | 1.03 | 528 700 422 |
| 420.4 | 2.96 | 4.73 | 1.76 | 723 915 558 |
| 425.4 | -10.73 | -13.91 | 0.43 | – – 278 |
| 430.4 | 34.46 | 55.62 | 23.31 | 2526 3210 2078 |
| 435.4 | -2.03 | -3.75 | -0.88 | – – – |
| 440.4 | -0.30 | -1.07 | 0.22 | – – 208 |
| 445.4 | 0.34 | -0.12 | 0.65 | 261 – 359 |
| 450.4 | 0.71 | 0.40 | 0.90 | 379 284 428 |
| 455.4 | 0.96 | 0.73 | 1.09 | 445 390 475 |
| 460.4 | 1.14 | 0.98 | 1.23 | 492 455 511 |
| 465.4 | 1.29 | 1.16 | 1.35 | 529 502 541 |
| 470.4 | 1.41 | 1.31 | 1.45 | 560 539 567 |
| 475.4 | 1.52 | 1.44 | 1.54 | 586 570 591 |
| 480.4 | 1.61 | 1.54 | 1.62 | 610 597 612 |
| 485.4 | 1.69 | 1.64 | 1.70 | 631 621 632 |
| 490.4 | 1.76 | 1.72 | 1.76 | 651 643 651 |
| 495.4 | 1.83 | 1.79 | 1.82 | 670 663 669 |
| 500.4 | 1.89 | 1.85 | 1.88 | 687 681 686 |
| 505.4 | 1.94 | 1.91 | 1.93 | 704 699 702 |
| 510.4 | 1.99 | 1.96 | 1.98 | 720 715 718 |
| 515.4 | 2.04 | 2.01 | 2.03 | 736 731 733 |
| 520.4 | 2.08 | 2.06 | 2.07 | 750 746 748 |
| 525.4 | 2.12 | 2.10 | 2.11 | 765 761 763 |
| 530.4 | 2.16 | 2.14 | 2.14 | 779 775 777 |
| 535.4 | 2.19 | 2.17 | 2.18 | 793 789 791 |
| 540.4 | 2.23 | 2.20 | 2.21 | 806 802 804 |
| 545.4 | 2.26 | 2.24 | 2.25 | 819 815 817 |
| 550.4 | 2.29 | 2.26 | 2.28 | 832 828 830 |
| 555.4 | 2.31 | 2.29 | 2.31 | 845 841 843 |
| 560.4 | 2.34 | 2.32 | 2.33 | 857 853 856 |
| 565.4 | 2.37 | 2.34 | 2.36 | 870 865 868 |

Where some of the whole tensor's principal values are negative and others positive the crystal is hyperbolic, and guides light on cones. These are the ranges over which the number of negative values stays the same, leaving out those narrower than 3 cm⁻¹:

| From (cm⁻¹) | To (cm⁻¹) | Signs |
| --- | --- | --- |
| 260 | 263 | one principal value negative |
| 317 | 321 | one principal value negative |
| 330 | 333 | one principal value negative |
| 334 | 337 | one principal value negative |
| 344 | 354 | two negative |
| 358 | 370 | two negative |
| 373 | 381 | two negative |
| 382 | 385 | one principal value negative |
| 401 | 406 | two negative |
| 431 | 453 | one principal value negative |

A flat face binds a surface polariton near where ε rises through −1, and a small sphere resonates where it rises through −2. Taking each axis as if it were isotropic, and leaving out crossings that lie within 1 cm⁻¹ of a mode with strength along that axis:

| Axis | ε = −1 (cm⁻¹) | ε = −2 (cm⁻¹) |
| --- | --- | --- |
| x | 174, 240, 319, 325, 336, 341, 350, 365, 372, 376, 403, 426, 438 | 174, 319, 336, 341, 349, 363, 371, 375, 402, 435 |
| y | 315, 335, 343, 347, 352, 371, 374, 393, 401, 426, 441 | 315, 333, 347, 351, 393, 438 |
| z | 261, 319, 340, 372, 377, 390, 435 | 214, 249, 261, 319, 340, 354, 374, 393, 434 |

With a break of under 0.5 cm⁻¹ taken as none, the widest band in which ε is under −1 is 341.7–350.1 cm⁻¹ along x, 430.8–440.7 cm⁻¹ along y and 354.8–371.5 cm⁻¹ along z. Such a band can end within 1 cm⁻¹ of a mode, and so at a crossing that the table leaves out.

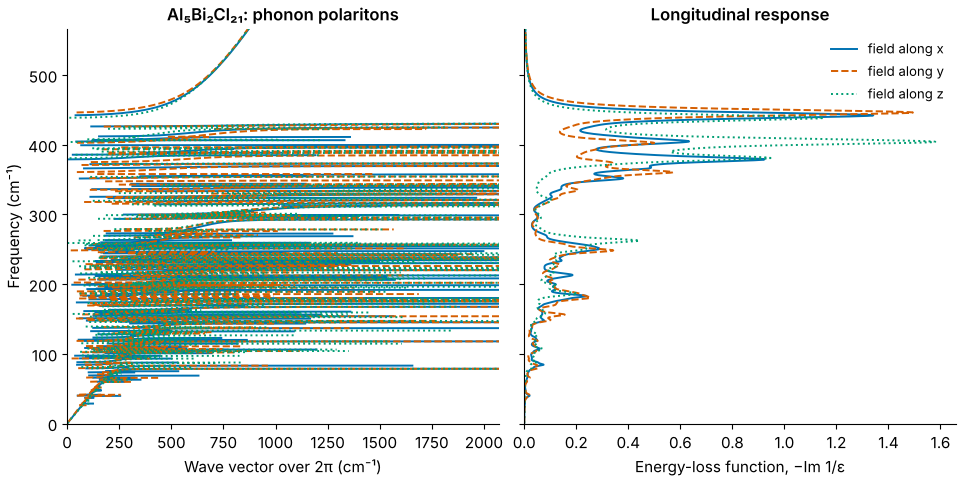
Left: the dispersion of light in ordering F1-1 (P1), without damping, for a field along each Cartesian axis. No wave travels where a curve is missing. Right: the energy-loss function with the assumed widths, which peaks at the longitudinal frequencies.

The widest ranges over which it is hyperbolic without a break, on a grid with steps of 0.09 cm⁻¹, are 339–370, 370–398 and 431–453 cm⁻¹.

## Ordering F1-3 (P1)

It stands for 39% of the polymorph at 300 K. Its modes are its own, so what follows isn't averaged with other orderings.

The modes are from r²SCAN+rVV10, and the response to a field from r²SCAN, in our DFT code.

Light and a polar vibration of the same frequency mix into a phonon polariton. Its wave vector is k = 2πν√ε(ν), where ε(ν) is ε∞ plus each mode's S/(ν₀² − ν²). The strengths S follow from the Born charges and the modes, and are printed in the log of the infrared spectrum.

With ε∞ of 3.263, 3.155 and 3.337 along x, y and z, and without damping, these give the following. A dash marks a negative permittivity, at which no wave travels. Only the diagonal is used, which is approximate in a crystal of this low symmetry.

| cm⁻¹ | ε xx | ε yy | ε zz | k/2π along x, y, z's fields (cm⁻¹) |
| --- | --- | --- | --- | --- |
| 5.4 | 7.26 | 6.40 | 7.83 | 15 14 15 |
| 10.4 | 7.29 | 6.43 | 7.85 | 28 26 29 |
| 15.4 | 7.34 | 6.47 | 7.88 | 42 39 43 |
| 20.4 | 7.43 | 6.55 | 7.93 | 56 52 57 |
| 25.4 | 5.98 | 4.58 | 7.61 | 62 54 70 |
| 30.4 | 9.20 | 7.75 | 8.15 | 92 85 87 |
| 35.4 | 7.51 | 6.68 | 8.02 | 97 92 100 |
| 40.4 | 6.48 | 5.57 | 8.17 | 103 95 116 |
| 45.4 | 7.26 | 6.33 | 8.31 | 122 114 131 |
| 50.4 | 7.35 | 6.63 | 8.43 | 137 130 146 |
| 55.4 | 7.82 | 6.91 | 8.66 | 155 146 163 |
| 60.4 | 8.55 | 7.64 | 9.13 | 177 167 182 |
| 65.4 | 9.57 | 10.63 | 9.08 | 202 213 197 |
| 70.4 | 10.25 | 7.43 | 10.05 | 225 192 223 |
| 75.4 | 10.11 | 9.33 | 11.10 | 240 230 251 |
| 80.4 | 5.67 | 5.90 | 14.26 | 191 195 304 |
| 85.4 | 5.19 | 5.16 | 10.10 | 195 194 271 |
| 90.4 | 6.95 | 5.14 | 2.20 | 238 205 134 |
| 95.4 | 9.25 | 5.78 | 6.28 | 290 229 239 |
| 100.4 | 14.81 | 23.89 | 25.82 | 386 491 510 |
| 105.4 | 17.91 | 7.83 | 11.31 | 446 295 355 |
| 110.4 | -36.04 | -13.22 | 1.69 | – – 144 |
| 115.4 | -0.65 | -1.82 | -6.77 | – – – |
| 120.4 | 6.19 | 5.43 | 8.86 | 300 281 358 |
| 125.4 | 6.87 | 5.71 | 3.16 | 329 300 223 |
| 130.4 | 15.64 | 7.49 | 26.94 | 516 357 677 |
| 135.4 | 6.68 | 6.32 | -0.08 | 350 340 – |
| 140.4 | 23.54 | 11.08 | 9.68 | 681 467 437 |
| 145.4 | -15.38 | -14.24 | 7.98 | – – 411 |
| 150.4 | 19.30 | 12.48 | 19.24 | 661 531 660 |
| 155.4 | 2.45 | 1.06 | 4.09 | 243 160 314 |
| 160.4 | 1.04 | 5.47 | -5.45 | 164 375 – |
| 165.4 | 24.79 | 9.75 | 22.23 | 824 516 780 |
| 170.4 | -55.92 | -57.61 | 8.88 | – – 508 |
| 175.4 | 1.88 | 3.19 | 24.15 | 241 313 862 |
| 180.4 | 0.89 | -1.88 | -0.16 | 170 – – |
| 185.4 | 1.58 | -0.72 | 0.40 | 233 – 117 |
| 190.4 | -1.37 | 3.56 | -2.77 | – 359 – |
| 195.4 | 1.10 | 3.69 | 5.22 | 205 375 446 |
| 200.4 | 4.72 | 11.32 | 9.40 | 435 674 614 |
| 205.4 | 6.00 | 4.00 | 9.45 | 503 411 632 |
| 210.4 | 281.39 | 8.74 | 228.11 | 3529 622 3178 |
| 215.4 | 3.47 | 6.15 | 12.65 | 402 534 766 |
| 220.4 | -68.98 | 0.27 | -25.68 | – 115 – |
| 225.4 | 3.99 | 0.34 | 0.12 | 450 131 78 |
| 230.4 | 8.55 | 6.51 | 5.57 | 674 588 544 |
| 235.4 | 14.31 | 5.59 | 5.64 | 890 557 559 |
| 240.4 | -8.69 | -9.68 | 8.03 | – – 681 |
| 245.4 | 1.11 | 10.45 | 11.03 | 258 793 815 |
| 250.4 | -5.43 | 1.22 | -11.71 | – 276 – |
| 255.4 | 0.65 | -0.07 | -4.32 | 206 – – |
| 260.4 | 7.82 | 3.24 | 0.26 | 728 469 133 |
| 265.4 | 0.89 | 1.74 | -20.38 | 250 350 – |
| 270.4 | 3.99 | 4.01 | 2.51 | 540 542 428 |
| 275.4 | 1.80 | 1.58 | 1.56 | 369 346 344 |
| 280.4 | 5.03 | 4.68 | 4.11 | 629 607 569 |
| 285.4 | 6.20 | 5.68 | 5.36 | 710 680 661 |
| 290.4 | 7.54 | 9.01 | 8.51 | 797 872 847 |
| 295.4 | 19.90 | 14.79 | 9.20 | 1318 1136 896 |
| 300.4 | 3.15 | 4.95 | 3.45 | 533 668 558 |
| 305.4 | 6.00 | 7.22 | 6.27 | 748 820 765 |
| 310.4 | 18.58 | 15.59 | 13.33 | 1338 1226 1133 |
| 315.4 | -4.84 | -3.42 | 1.86 | – – 430 |
| 320.4 | 5.06 | -2.78 | 5.91 | 721 – 779 |
| 325.4 | 17.46 | 5.51 | 36.22 | 1360 764 1958 |
| 330.4 | 77.53 | 26.38 | 11.14 | 2909 1697 1103 |
| 335.4 | -1.58 | -28.38 | -43.85 | – – – |
| 340.4 | -10.88 | -8.21 | 66.09 | – – 2767 |
| 345.4 | -2.78 | 0.52 | -13.48 | – 250 – |
| 350.4 | -3.34 | -3.00 | -9.91 | – – – |
| 355.4 | -0.41 | 1.45 | -4.69 | – 427 – |
| 360.4 | 1.12 | 9.56 | -1.19 | 381 1114 – |
| 365.4 | 3.15 | -1.96 | -2.55 | 648 – – |
| 370.4 | 11.69 | 1.41 | -0.82 | 1266 440 – |
| 375.4 | -6.55 | 0.29 | -0.70 | – 203 – |
| 380.4 | 1.30 | 4.95 | 5.20 | 434 847 868 |
| 385.4 | -0.06 | 1.42 | -6.23 | – 458 – |
| 390.4 | 1.87 | 4.08 | -0.45 | 533 788 – |
| 395.4 | -22.33 | -30.40 | 0.50 | – – 279 |
| 400.4 | 2.45 | 0.94 | 0.32 | 627 389 227 |
| 405.4 | 1.33 | 0.74 | 0.56 | 468 349 303 |
| 410.4 | 0.81 | 1.81 | 1.28 | 369 552 464 |
| 415.4 | 1.61 | 2.89 | 0.99 | 527 706 412 |
| 420.4 | 2.99 | 5.95 | 2.12 | 727 1026 613 |
| 425.4 | 3.57 | 4.82 | 2.13 | 804 934 621 |
| 430.4 | 20.22 | 31.45 | 10.95 | 1935 2414 1424 |
| 435.4 | -2.82 | -5.03 | -1.03 | – – – |
| 440.4 | -0.51 | -1.43 | 0.24 | – – 215 |
| 445.4 | 0.25 | -0.29 | 0.69 | 222 – 369 |
| 450.4 | 0.65 | 0.29 | 0.95 | 364 244 438 |
| 455.4 | 0.92 | 0.66 | 1.13 | 437 371 484 |
| 460.4 | 1.12 | 0.93 | 1.27 | 487 443 519 |
| 465.4 | 1.27 | 1.13 | 1.39 | 525 494 548 |
| 470.4 | 1.40 | 1.28 | 1.49 | 556 533 574 |
| 475.4 | 1.51 | 1.41 | 1.58 | 584 565 597 |
| 480.4 | 1.60 | 1.52 | 1.65 | 608 593 618 |
| 485.4 | 1.68 | 1.62 | 1.73 | 629 618 638 |
| 490.4 | 1.75 | 1.70 | 1.79 | 650 640 656 |
| 495.4 | 1.82 | 1.78 | 1.85 | 668 660 674 |
| 500.4 | 1.88 | 1.84 | 1.90 | 686 679 690 |
| 505.4 | 1.94 | 1.90 | 1.95 | 703 697 706 |
| 510.4 | 1.99 | 1.95 | 2.00 | 719 714 722 |
| 515.4 | 2.03 | 2.00 | 2.04 | 735 730 737 |
| 520.4 | 2.08 | 2.05 | 2.09 | 750 745 752 |
| 525.4 | 2.12 | 2.09 | 2.12 | 764 760 766 |
| 530.4 | 2.15 | 2.13 | 2.16 | 778 774 780 |
| 535.4 | 2.19 | 2.17 | 2.20 | 792 788 793 |
| 540.4 | 2.22 | 2.20 | 2.23 | 806 801 807 |
| 545.4 | 2.25 | 2.23 | 2.26 | 819 815 820 |
| 550.4 | 2.28 | 2.26 | 2.29 | 832 827 833 |
| 555.4 | 2.31 | 2.29 | 2.32 | 845 840 845 |
| 560.4 | 2.34 | 2.31 | 2.34 | 857 852 858 |
| 565.4 | 2.36 | 2.34 | 2.37 | 869 865 870 |

Where some of the whole tensor's principal values are negative and others positive the crystal is hyperbolic, and guides light on cones. These are the ranges over which the number of negative values stays the same, leaving out those narrower than 3 cm⁻¹:

| From (cm⁻¹) | To (cm⁻¹) | Signs |
| --- | --- | --- |
| 257 | 261 | one principal value negative |
| 331 | 335 | one principal value negative |
| 341 | 347 | two negative |
| 348 | 357 | two negative |
| 362 | 369 | two negative |
| 369 | 372 | one principal value negative |
| 374 | 379 | two negative |
| 385 | 391 | two negative |
| 398 | 402 | two negative |
| 412 | 416 | one principal value negative |
| 431 | 454 | one principal value negative |

A flat face binds a surface polariton near where ε rises through −1, and a small sphere resonates where it rises through −2. Taking each axis as if it were isotropic, and leaving out crossings that lie within 1 cm⁻¹ of a mode with strength along that axis:

| Axis | ε = −1 (cm⁻¹) | ε = −2 (cm⁻¹) |
| --- | --- | --- |
| x | 167, 174, 241, 316, 347, 354, 380, 383, 404, 439 | 174, 241, 316, 346, 352, 379, 403, 436 |
| y | 146, 155, 175, 241, 247, 316, 321, 336, 352, 366, 399, 403, 442 | 174, 241, 316, 321, 336, 351, 365, 399, 439 |
| z | 155, 161, 173, 247, 256, 259, 332, 361, 370, 375, 389, 435 | 132, 161, 173, 247, 256, 259, 332, 337, 360, 367, 387, 434 |

With a break of under 0.5 cm⁻¹ taken as none, the widest band in which ε is under −1 is 337.8–346.7 cm⁻¹ along x, 431.3–441.8 cm⁻¹ along y and 348.4–360.5 cm⁻¹ along z. Such a band can end within 1 cm⁻¹ of a mode, and so at a crossing that the table leaves out.

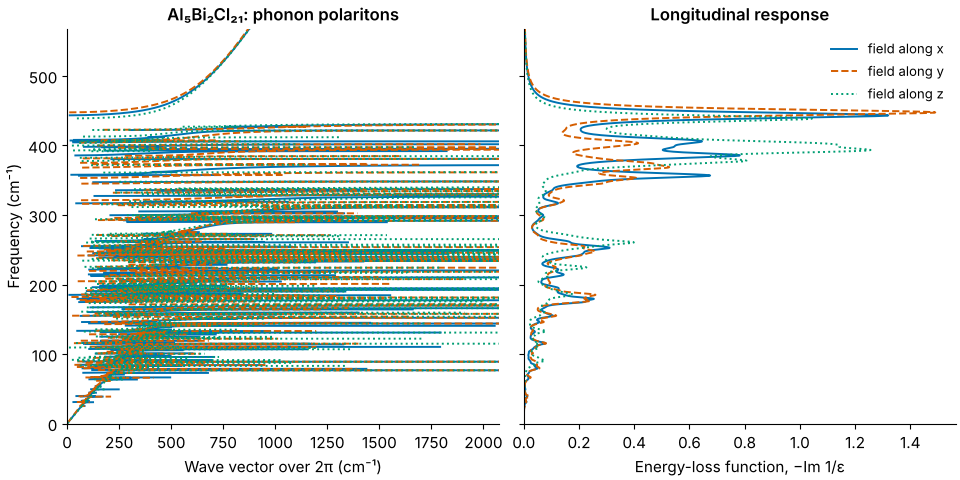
Left: the dispersion of light in ordering F1-3 (P1), without damping, for a field along each Cartesian axis. No wave travels where a curve is missing. Right: the energy-loss function with the assumed widths, which peaks at the longitudinal frequencies.

The widest ranges over which it is hyperbolic without a break, on a grid with steps of 0.09 cm⁻¹, are 331–402, 431–454 and 403–416 cm⁻¹.

## Ordering F1-28 (P1)

It stands for 11% of the polymorph at 300 K. Its modes are its own, so what follows isn't averaged with other orderings.

The modes are from r²SCAN+rVV10, and the response to a field from r²SCAN, in our DFT code.

Light and a polar vibration of the same frequency mix into a phonon polariton. Its wave vector is k = 2πν√ε(ν), where ε(ν) is ε∞ plus each mode's S/(ν₀² − ν²). The strengths S follow from the Born charges and the modes, and are printed in the log of the infrared spectrum.

With ε∞ of 3.254, 3.150 and 3.315 along x, y and z, and without damping, these give the following. A dash marks a negative permittivity, at which no wave travels. Only the diagonal is used, which is approximate in a crystal of this low symmetry.

| cm⁻¹ | ε xx | ε yy | ε zz | k/2π along x, y, z's fields (cm⁻¹) |
| --- | --- | --- | --- | --- |
| 5.4 | 7.13 | 6.31 | 7.79 | 14 14 15 |
| 10.4 | 7.15 | 6.33 | 7.81 | 28 26 29 |
| 15.4 | 7.18 | 6.36 | 7.85 | 41 39 43 |
| 20.4 | 7.23 | 6.42 | 7.91 | 55 52 57 |
| 25.4 | 8.34 | 7.59 | 8.88 | 73 70 76 |
| 30.4 | 7.33 | 6.58 | 8.06 | 82 78 86 |
| 35.4 | 7.24 | 3.80 | 7.14 | 95 69 95 |
| 40.4 | 7.61 | 7.29 | 8.52 | 111 109 118 |
| 45.4 | 7.62 | 6.25 | 8.32 | 125 114 131 |
| 50.4 | 7.44 | 6.57 | 8.52 | 137 129 147 |
| 55.4 | 7.47 | 5.63 | 6.19 | 151 131 138 |
| 60.4 | 7.94 | 5.96 | 8.63 | 170 147 177 |
| 65.4 | 8.41 | 6.39 | 9.18 | 190 165 198 |
| 70.4 | 10.73 | 7.72 | 10.05 | 231 196 223 |
| 75.4 | 8.75 | 7.94 | 8.40 | 223 212 219 |
| 80.4 | 9.37 | 8.75 | 30.03 | 246 238 441 |
| 85.4 | 1.83 | 3.20 | 9.98 | 115 153 270 |
| 90.4 | 3.93 | 4.89 | 8.36 | 179 200 261 |
| 95.4 | 10.13 | 7.92 | 13.46 | 304 268 350 |
| 100.4 | 9.96 | 8.45 | -0.78 | 317 292 – |
| 105.4 | 6.28 | 7.08 | 7.17 | 264 280 282 |
| 110.4 | 11.42 | 30.91 | 30.69 | 373 614 612 |
| 115.4 | 16.52 | 10.22 | 4.59 | 469 369 247 |
| 120.4 | -70.40 | -24.69 | 4.44 | – – 254 |
| 125.4 | -21.93 | 2.98 | -22.94 | – 217 – |
| 130.4 | 4.14 | 14.03 | 19.49 | 265 488 576 |
| 135.4 | 5.29 | 5.64 | 11.13 | 312 321 452 |
| 140.4 | 5.67 | 5.69 | 3.64 | 334 335 268 |
| 145.4 | 8.12 | 7.69 | 8.93 | 414 403 435 |
| 150.4 | 4.20 | -0.53 | 6.33 | 308 – 378 |
| 155.4 | 9.04 | 2.82 | 12.36 | 467 261 546 |
| 160.4 | 6.71 | 5.67 | 6.77 | 416 382 417 |
| 165.4 | 7.85 | 3.66 | 7.90 | 463 316 465 |
| 170.4 | 16.83 | 22.22 | 33.29 | 699 803 983 |
| 175.4 | -18.45 | -15.50 | -16.67 | – – – |
| 180.4 | 5.83 | -1.76 | 2.09 | 436 – 260 |
| 185.4 | 9.23 | -1.05 | 3.18 | 563 – 331 |
| 190.4 | 11.99 | 7.57 | 9.98 | 659 524 602 |
| 195.4 | 5.60 | 5.18 | 63.22 | 462 445 1554 |
| 200.4 | 5.21 | 3.61 | -0.78 | 458 381 – |
| 205.4 | 9.30 | 6.60 | 4.49 | 626 528 435 |
| 210.4 | 17.40 | 8.77 | 18.14 | 878 623 896 |
| 215.4 | -53.35 | 5.34 | -0.20 | – 498 – |
| 220.4 | 9.87 | 13.26 | -13.47 | 692 802 – |
| 225.4 | 2.50 | 30.31 | 20.24 | 356 1241 1014 |
| 230.4 | 6.00 | 3.85 | 3.33 | 564 452 421 |
| 235.4 | 4.95 | 1.48 | 5.42 | 524 286 548 |
| 240.4 | 6.33 | 5.73 | 5.19 | 605 575 548 |
| 245.4 | -3.41 | 5.45 | 4.78 | – 573 537 |
| 250.4 | -10.50 | 0.39 | 7.20 | – 157 672 |
| 255.4 | 4.29 | 1.32 | 5.88 | 529 293 619 |
| 260.4 | 3.29 | 2.68 | 2.04 | 472 426 372 |
| 265.4 | 2.91 | 5.80 | 5.47 | 453 639 620 |
| 270.4 | 2.26 | -4.11 | -7.25 | 406 – – |
| 275.4 | 4.19 | 4.20 | 11.47 | 564 564 933 |
| 280.4 | 4.27 | 5.18 | 7.29 | 580 638 757 |
| 285.4 | 5.69 | 6.59 | 10.34 | 681 733 918 |
| 290.4 | 9.94 | 10.82 | 18.63 | 916 955 1253 |
| 295.4 | 1.40 | -18.53 | -64.02 | 350 – – |
| 300.4 | 3.01 | -6.96 | -7.37 | 521 – – |
| 305.4 | 6.35 | 7.78 | 42.79 | 770 852 1998 |
| 310.4 | -4.28 | -0.32 | -9.78 | – – – |
| 315.4 | 1.93 | 2.63 | -1.21 | 438 511 – |
| 320.4 | 6.34 | 3.26 | -5.34 | 807 578 – |
| 325.4 | 20.76 | 6.15 | 12.25 | 1483 807 1139 |
| 330.4 | 0.18 | 8.37 | 2.34 | 141 956 505 |
| 335.4 | 7.39 | 9.67 | -3.00 | 912 1043 – |
| 340.4 | 1.11 | -23.10 | -5.74 | 359 – – |
| 345.4 | -7.22 | 3.44 | -45.32 | – 641 – |
| 350.4 | 4.48 | 3.30 | -3.68 | 742 637 – |
| 355.4 | -6.62 | -0.29 | -0.44 | – – – |
| 360.4 | -2.47 | 4.09 | 0.27 | – 729 189 |
| 365.4 | -1.06 | -3.35 | -8.56 | – – – |
| 370.4 | 1.04 | 1.74 | 0.57 | 379 489 280 |
| 375.4 | 4.09 | 2.40 | -5.13 | 759 581 – |
| 380.4 | -3.12 | 5.16 | -1.36 | – 864 – |
| 385.4 | -0.38 | 0.94 | -0.64 | – 374 – |
| 390.4 | -0.36 | 2.81 | 0.31 | – 654 217 |
| 395.4 | 1.86 | 6.81 | 0.77 | 539 1032 347 |
| 400.4 | 1.33 | 2.14 | 0.22 | 462 586 188 |
| 405.4 | 0.01 | -3.85 | 1.46 | 39 – 490 |
| 410.4 | 0.93 | 1.00 | 1.14 | 396 409 438 |
| 415.4 | 1.94 | 3.30 | 2.36 | 578 755 638 |
| 420.4 | -0.49 | -10.24 | -7.43 | – – – |
| 425.4 | 3.51 | 2.47 | 1.51 | 797 669 523 |
| 430.4 | -14.30 | -18.08 | -8.01 | – – – |
| 435.4 | -1.34 | -2.18 | -0.52 | – – – |
| 440.4 | -0.09 | -0.57 | 0.30 | – – 241 |
| 445.4 | 0.44 | 0.12 | 0.68 | 295 156 368 |
| 450.4 | 0.76 | 0.54 | 0.93 | 393 330 434 |
| 455.4 | 0.99 | 0.82 | 1.11 | 452 413 480 |
| 460.4 | 1.16 | 1.04 | 1.25 | 496 469 515 |
| 465.4 | 1.30 | 1.21 | 1.37 | 530 511 545 |
| 470.4 | 1.42 | 1.34 | 1.47 | 560 545 571 |
| 475.4 | 1.52 | 1.46 | 1.56 | 585 574 594 |
| 480.4 | 1.60 | 1.56 | 1.64 | 608 600 616 |
| 485.4 | 1.68 | 1.65 | 1.71 | 629 623 636 |
| 490.4 | 1.75 | 1.72 | 1.78 | 649 644 654 |
| 495.4 | 1.82 | 1.79 | 1.84 | 667 663 672 |
| 500.4 | 1.87 | 1.86 | 1.89 | 685 682 689 |
| 505.4 | 1.93 | 1.91 | 1.95 | 702 699 705 |
| 510.4 | 1.98 | 1.96 | 1.99 | 718 715 720 |
| 515.4 | 2.02 | 2.01 | 2.04 | 733 731 736 |
| 520.4 | 2.06 | 2.05 | 2.08 | 748 746 750 |
| 525.4 | 2.10 | 2.09 | 2.12 | 762 760 764 |
| 530.4 | 2.14 | 2.13 | 2.15 | 776 775 778 |
| 535.4 | 2.18 | 2.17 | 2.19 | 790 788 792 |
| 540.4 | 2.21 | 2.20 | 2.22 | 803 802 805 |
| 545.4 | 2.24 | 2.23 | 2.25 | 816 815 819 |
| 550.4 | 2.27 | 2.26 | 2.28 | 829 827 831 |
| 555.4 | 2.30 | 2.29 | 2.31 | 842 840 844 |
| 560.4 | 2.32 | 2.31 | 2.34 | 854 852 857 |

Where some of the whole tensor's principal values are negative and others positive the crystal is hyperbolic, and guides light on cones. These are the ranges over which the number of negative values stays the same, leaving out those narrower than 3 cm⁻¹:

| From (cm⁻¹) | To (cm⁻¹) | Signs |
| --- | --- | --- |
| 222 | 225 | one principal value negative |
| 231 | 234 | one principal value negative |
| 319 | 322 | one principal value negative |
| 327 | 333 | one principal value negative |
| 333 | 336 | one principal value negative |
| 339 | 345 | one principal value negative |
| 347 | 350 | two negative |
| 351 | 357 | two negative |
| 358 | 361 | two negative |
| 364 | 369 | two negative |
| 369 | 374 | one principal value negative |
| 378 | 381 | two negative |
| 382 | 387 | two negative |
| 388 | 392 | two negative |
| 392 | 396 | two negative |
| 406 | 414 | two negative |
| 420 | 424 | one principal value negative |
| 430 | 452 | one principal value negative |

A flat face binds a surface polariton near where ε rises through −1, and a small sphere resonates where it rises through −2. Taking each axis as if it were isotropic, and leaving out crossings that lie within 1 cm⁻¹ of a mode with strength along that axis:

| Axis | ε = −1 (cm⁻¹) | ε = −2 (cm⁻¹) |
| --- | --- | --- |
| x | 176, 183, 193, 216, 232, 252, 258, 311, 330, 350, 366, 384, 390, 436 | 176, 192, 216, 258, 311, 330, 350, 363, 383, 434 |
| y | 176, 223, 228, 233, 301, 344, 349, 355, 366, 384, 408, 422, 438 | 176, 223, 227, 233, 301, 343, 349, 354, 366, 383, 398, 421, 436 |
| z | 139, 192, 200, 214, 301, 312, 315, 321, 330, 341, 355, 360, 369, 384, 422, 434 | 200, 308, 311, 315, 321, 329, 341, 353, 359, 368, 377, 380, 421, 432 |

With a break of under 0.5 cm⁻¹ taken as none, the widest band in which ε is under −1 is 351.4–365.5 cm⁻¹ along x, 429.5–438.5 cm⁻¹ along y and 345.0–354.7 cm⁻¹ along z. Such a band can end within 1 cm⁻¹ of a mode, and so at a crossing that the table leaves out.

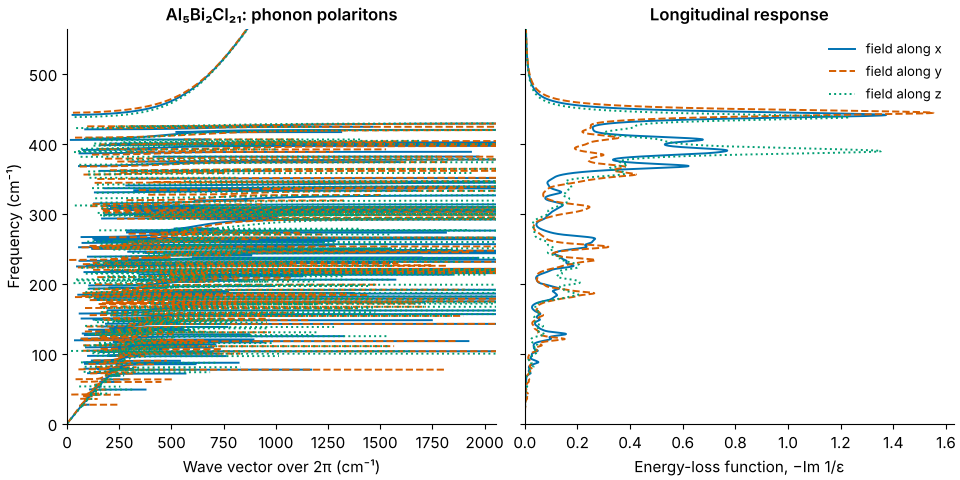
Left: the dispersion of light in ordering F1-28 (P1), without damping, for a field along each Cartesian axis. No wave travels where a curve is missing. Right: the energy-loss function with the assumed widths, which peaks at the longitudinal frequencies.

The widest ranges over which it is hyperbolic without a break, on a grid with steps of 0.09 cm⁻¹, are 361–392, 430–452 and 397–415 cm⁻¹.
